# Phonon polaritons: TaTlRuO5, polymorph S9

The nominal charges in TaTlRuO5 are Ta +5, Tl +1, Ru +4 and O -2.

The modes are from r²SCAN+rVV10 with a Hubbard U of 3.64 eV on Ru, and the response to a field from HSE06, in our DFT code. The log of the vibrations tells of the spins and the U.

Light and a polar vibration of the same frequency mix into a phonon polariton. Its wave vector is k = 2πν√ε(ν), where ε(ν) is ε∞ plus each mode's S/(ν₀² − ν²). The strengths S follow from the Born charges and the modes, and are printed in the log of the infrared spectrum.

With ε∞ of 9.310, 8.668 and 7.467 along x, y and z, and without damping, these give the following. A dash marks a negative permittivity, at which no wave travels.

| cm⁻¹ | ε xx | ε yy | ε zz | k/2π along x, y, z's fields (cm⁻¹) |
| --- | --- | --- | --- | --- |
| 10.4 | 31.02 | 28.41 | 22.23 | 58 55 49 |
| 20.4 | 31.20 | 29.01 | 22.38 | 114 110 97 |
| 30.4 | 31.53 | 30.58 | 22.66 | 171 168 145 |
| 40.4 | 32.04 | 37.55 | 23.12 | 229 248 194 |
| 50.4 | 32.87 | 10.67 | 24.12 | 289 165 248 |
| 60.4 | 34.25 | 22.33 | 25.53 | 353 285 305 |
| 70.4 | 37.03 | 24.60 | 37.55 | 428 349 431 |
| 80.4 | 45.45 | 25.87 | 18.47 | 542 409 346 |
| 90.4 | -75.08 | 26.97 | 22.78 | – 469 431 |
| 100.4 | 20.47 | 28.28 | 26.46 | 454 534 516 |
| 110.4 | 27.14 | 30.49 | 58.98 | 575 610 848 |
| 120.4 | 54.26 | 39.64 | 15.99 | 887 758 482 |
| 130.4 | 20.41 | 17.88 | 21.04 | 589 551 598 |
| 140.4 | 25.02 | 25.31 | 23.59 | 702 706 682 |
| 150.4 | 26.96 | 27.71 | 26.02 | 781 792 767 |
| 160.4 | 28.29 | 29.47 | 29.11 | 853 871 865 |
| 170.4 | 29.42 | 31.18 | 33.96 | 924 952 993 |
| 180.4 | 30.49 | 33.06 | 43.90 | 996 1037 1195 |
| 190.4 | 31.58 | 35.27 | 81.41 | 1070 1131 1718 |
| 200.4 | 32.73 | 37.99 | -115.92 | 1147 1235 – |
| 210.4 | 34.00 | 41.50 | -12.20 | 1227 1355 – |
| 220.4 | 35.43 | 46.24 | 2.52 | 1312 1499 350 |
| 230.4 | 37.08 | 53.07 | 8.89 | 1403 1678 687 |
| 240.4 | 39.04 | 63.85 | 12.82 | 1502 1921 861 |
| 250.4 | 41.42 | 83.55 | 15.84 | 1612 2289 996 |
| 260.4 | 44.42 | 131.73 | 18.57 | 1735 2989 1122 |
| 270.4 | 48.36 | 442.90 | 21.19 | 1880 5691 1245 |
| 280.4 | 54.01 | -221.34 | 24.36 | 2061 – 1384 |
| 290.4 | 55.12 | -72.69 | 5.45 | 2156 – 678 |
| 300.4 | 74.22 | -35.35 | 33.81 | 2588 – 1747 |
| 310.4 | 108.14 | -16.14 | 43.51 | 3228 – 2047 |
| 320.4 | -1125.44 | 1.42 | 66.49 | – 381 2613 |
| 330.4 | 76.04 | 120.26 | 244.61 | 2881 3623 5167 |
| 340.4 | 758.21 | -30.68 | -64.95 | 9373 – – |
| 350.4 | -111.78 | -14.06 | -11.45 | – – – |
| 360.4 | -39.18 | -7.51 | 6.82 | – – 941 |
| 370.4 | -15.08 | -3.47 | 21.72 | – – 1726 |
| 380.4 | -1.84 | -0.50 | 45.58 | – – 2568 |
| 390.4 | 7.54 | 1.88 | 153.24 | 1072 535 4833 |
| 400.4 | 15.77 | 3.92 | -137.21 | 1590 793 – |
| 410.4 | 25.36 | 5.77 | -40.98 | 2067 986 – |
| 420.4 | 50.02 | 7.53 | -26.87 | 2973 1154 – |
| 430.4 | 3.61 | 9.29 | -16.79 | 818 1312 – |
| 440.4 | 29.03 | 11.13 | -9.97 | 2373 1469 – |
| 450.4 | 45.77 | 13.18 | 7.04 | 3047 1635 1195 |
| 460.4 | 78.12 | 15.58 | -11.68 | 4069 1817 – |
| 470.4 | -40.85 | 18.61 | -7.52 | – 2029 – |
| 480.4 | 99.51 | 22.67 | -4.90 | 4792 2288 – |
| 490.4 | 579.15 | 28.96 | -3.19 | 11802 2639 – |
| 500.4 | -169.88 | 40.21 | -1.86 | – 3173 – |
| 510.4 | -129.33 | 67.80 | -0.74 | – 4203 – |
| 520.4 | -61.41 | 261.55 | 0.23 | – 8416 250 |
| 530.4 | -41.27 | -120.24 | 1.12 | – – 561 |
| 540.4 | -29.83 | -45.04 | 1.97 | – – 759 |
| 550.4 | -21.78 | -25.92 | 2.84 | – – 927 |
| 560.4 | -14.80 | -17.06 | 3.81 | – – 1094 |
| 570.4 | -5.62 | -11.88 | 5.11 | – – 1290 |
| 580.4 | 64.74 | -8.42 | 7.74 | 4670 – 1615 |
| 590.4 | -29.26 | -5.88 | 83.12 | – – 5383 |
| 600.4 | -18.01 | -3.86 | 0.73 | – – 513 |
| 610.4 | -13.66 | -2.12 | 4.29 | – – 1264 |
| 620.4 | -10.97 | -0.38 | 7.20 | – – 1664 |
| 630.4 | -9.00 | 1.91 | 13.64 | – 872 2328 |
| 640.4 | -7.45 | 8.77 | -253.43 | – 1896 – |
| 650.4 | -6.14 | -13.29 | -7.33 | – – – |
| 660.4 | -4.98 | -3.44 | -1.85 | – – – |
| 670.4 | -4.26 | -1.32 | 0.25 | – – 338 |
| 680.4 | -3.29 | -0.19 | 1.52 | – – 840 |
| 690.4 | -2.47 | 0.58 | 2.55 | – 527 1102 |
| 700.4 | -1.61 | 1.18 | 3.76 | – 760 1359 |
| 710.4 | 0.48 | 1.67 | 7.50 | 491 917 1945 |
| 720.4 | -1.83 | 2.08 | -2.59 | – 1040 – |
| 730.4 | -0.82 | 2.45 | 1.35 | – 1142 849 |
| 740.4 | -0.23 | 2.77 | 2.32 | – 1232 1128 |
| 750.4 | 0.24 | 3.06 | 2.87 | 370 1312 1272 |
| 760.4 | 0.66 | 3.32 | 3.34 | 618 1385 1389 |
| 770.4 | 1.04 | 3.55 | 2.03 | 784 1452 1096 |
| 780.4 | 1.38 | 3.77 | 3.49 | 917 1516 1459 |
| 790.4 | 1.70 | 3.97 | 3.76 | 1030 1575 1533 |
| 800.4 | 1.99 | 4.16 | 3.96 | 1130 1632 1593 |
| 810.4 | 2.27 | 4.33 | 4.13 | 1221 1687 1647 |
| 820.4 | 2.53 | 4.49 | 4.28 | 1304 1739 1696 |
| 830.4 | 2.77 | 4.64 | 4.41 | 1381 1789 1743 |
| 840.4 | 2.99 | 4.78 | 4.53 | 1454 1838 1788 |
| 850.4 | 3.21 | 4.92 | 4.64 | 1523 1886 1831 |
| 860.4 | 3.41 | 5.04 | 4.74 | 1588 1932 1873 |
| 870.4 | 3.60 | 5.16 | 4.83 | 1651 1977 1914 |
| 880.4 | 3.78 | 5.27 | 4.92 | 1711 2021 1953 |
| 890.4 | 3.95 | 5.38 | 5.01 | 1769 2064 1992 |
| 900.4 | 4.11 | 5.48 | 5.08 | 1826 2107 2030 |
| 910.4 | 4.26 | 5.57 | 5.16 | 1880 2149 2068 |
| 920.4 | 4.41 | 5.66 | 5.23 | 1933 2190 2104 |
| 930.4 | 4.55 | 5.75 | 5.29 | 1985 2230 2140 |
| 940.4 | 4.68 | 5.83 | 5.36 | 2035 2270 2176 |
| 950.4 | 4.81 | 5.91 | 5.41 | 2085 2310 2211 |
| 960.4 | 4.93 | 5.98 | 5.47 | 2133 2349 2246 |

Where some of the whole tensor's principal values are negative and others positive the crystal is hyperbolic, and guides light on cones. These are the ranges over which the number of negative values stays the same, leaving out those narrower than 3 cm⁻¹:

| From (cm⁻¹) | To (cm⁻¹) | Signs |
| --- | --- | --- |
| 89 | 93 | one principal value negative |
| 197 | 218 | one principal value negative |
| 274 | 320 | one principal value negative |
| 320 | 325 | one principal value negative |
| 333 | 342 | two negative |
| 342 | 356 | all three negative |
| 356 | 382 | two negative |
| 395 | 412 | one principal value negative |
| 412 | 425 | one principal value negative |
| 425 | 430 | two negative |
| 430 | 449 | one principal value negative |
| 453 | 466 | one principal value negative |
| 468 | 472 | two negative |
| 472 | 493 | one principal value negative |
| 493 | 506 | two negative |
| 507 | 518 | two negative |
| 518 | 524 | one principal value negative |
| 524 | 574 | two negative |
| 574 | 582 | one principal value negative |
| 582 | 591 | two negative |
| 591 | 599 | all three negative |
| 599 | 622 | two negative |
| 622 | 640 | one principal value negative |
| 640 | 646 | two negative |
| 646 | 666 | all three negative |
| 669 | 683 | two negative |
| 683 | 710 | one principal value negative |
| 716 | 724 | two negative |
| 725 | 745 | one principal value negative |

A flat face binds a surface polariton near where ε rises through −1, and a small sphere resonates where it rises through −2. Taking each axis as if it were isotropic, and leaving out crossings that lie within 1 cm⁻¹ of a mode with strength along that axis:

| Axis | ε = −1 (cm⁻¹) | ε = −2 (cm⁻¹) |
| --- | --- | --- |
| x | 93, 124, 325, 381, 430, 472, 506, 573, 705, 728 | 93, 124, 325, 380, 430, 472, 506, 573, 696, 720 |
| y | 49, 127, 319, 379, 617, 673 | 49, 127, 319, 375, 611, 666 |
| z | 75, 115, 217, 355, 449, 508, 598, 664, 722 | 75, 114, 216, 355, 448, 499, 597, 660, 721 |

With a break of under 0.5 cm⁻¹ taken as none, the widest band in which ε is under −1 is 582.2–705.5 cm⁻¹ along x, 523.7–617.0 cm⁻¹ along y and 452.7–508.0 cm⁻¹ along z. Such a band can end within 1 cm⁻¹ of a mode, and so at a crossing that the table leaves out.

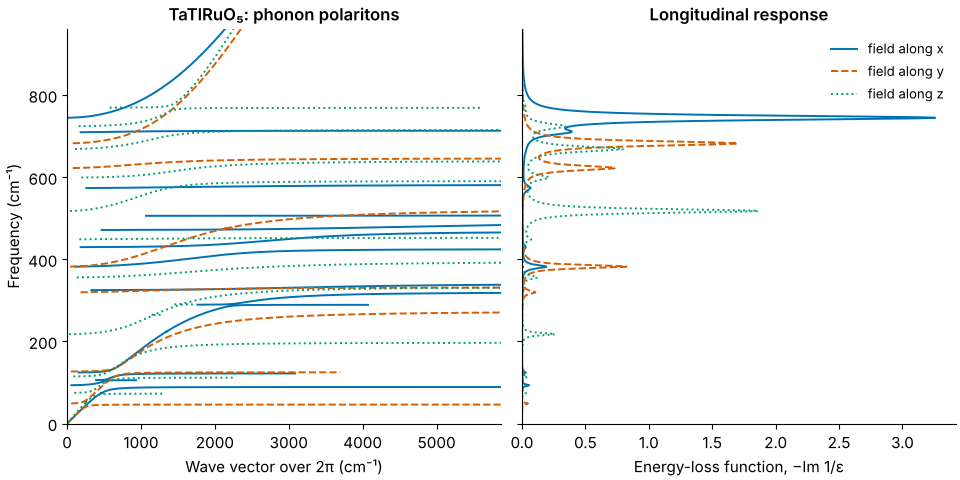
Left: the dispersion of light in polymorph S9 of TaTlRuO5, without damping, for a field along each Cartesian axis. No wave travels where a curve is missing. Right: the energy-loss function with the assumed widths, which peaks at the longitudinal frequencies.

The widest ranges over which it is hyperbolic without a break, on a grid with steps of 0.16 cm⁻¹, are 467–591, 599–646 and 274–320 cm⁻¹.
